# Polymorphs under pressure: Na8Li7Ga7Cu8Br30, polymorph S4

DFT here is VASP in r²SCAN+rVV10.

The nominal charges in Na8Li7Ga7Cu8Br30 are Na +1, Li +1, Ga +1, Cu +1 and Br -1.

## The polymorphs of Na8Li7Ga7Cu8Br30 under pressure

Pressure favours the denser polymorph, since its free energy rises at a rate equal to its volume. All are counted from S4, which has the lowest free energy at 300 K among those calculated in DFT, though it need not have the lowest static energy. To first order, one that lies ΔF above it and differs in volume by ΔV overtakes it at P = −ΔF/ΔV, where one GPa times one Å³ is 6.2415 meV. The static energy ΔE gives a second estimate, without vibrations or the orderings' entropy.

No new runs are needed for this. A static energy is that of the polymorph's lowest state, as it was relaxed for the ranking in r²SCAN+rVV10, with no spin–orbit coupling, and a volume is the mean over its states by their shares at 300 K. The free energies are those of the polymorphs' ranking, which adds the learned potential's harmonic vibrations and the orderings' entropy to DFT's energies. A relaxation settles a volume only roughly, so a ΔV within a chosen 0.5%, here 0.121 Å³/atom, is taken to leave the crossing unresolved.

| polymorph | volume (Å³/atom) | ΔV (Å³/atom) | ΔF at 300 K (meV/atom) | static ΔE (meV/atom) | crossing at 300 K (GPa) | static crossing (GPa) |
| --- | --- | --- | --- | --- | --- | --- |
| S4 | 24.203 | 0.000 | 0.00 | 0.00 | — | — |
| F1-3 | 24.516 | +0.313 | +0.93 | +0.08 | none | none |
| S8 | 24.468 | +0.265 | +1.25 | +0.96 | none | none |
| F1-10 | 24.586 | +0.383 | +2.21 | +1.35 | none | none |
| F1 | 24.572 | +0.369 | +2.28 | +3.11 | none | none |
| F1-18 | 24.490 | +0.287 | +5.80 | +4.94 | none | none |
| S44 | 24.810 | +0.607 | +12.37 | +13.55 | none | none |
| S26 | 24.897 | +0.694 | +12.55 | +13.47 | none | none |

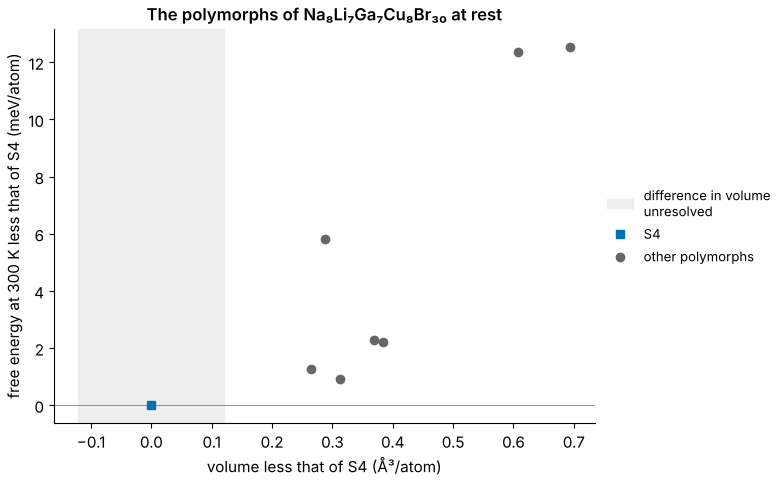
Each polymorph's free energy at 300 K against its static volume, both counted from those of S4. Pressure favours the points to the left.

First order neglects that two polymorphs may compress differently, so it holds only at a pressure that is small beside the bulk modulus. That of S4, as Reuss's bound from its elastic tensor, is 22.4 GPa, and the order is followed to a fifth of it, 4.5 GPa. No polymorph that is more than 0.5% denser overtakes S4 at 300 K up to 4.5 GPa.

### How far to trust it

The thermal terms are the learned potential's and harmonic, which is poor for a polymorph with soft modes, and nothing here measures their error. The volumes are static ones at rest, so thermal expansion is left out. Only polymorphs that were calculated in DFT are compared, so a denser one that is high at rest would be missed, and so would decomposition into other compounds.
